# Powder patterns and thermal motion: Lu3B8Sb5O24, polymorph S11

DFT here is VASP in r²SCAN+rVV10.

The nominal charges in Lu3B8Sb5O24 are Lu +3, B +3, Sb +3 and O -2.

The phonons here are calculated in the learned interatomic potential that was used for the structure search.

A powder pattern is how a laboratory would recognise the phase. The lines' places follow from the cell by Bragg's law, λ = 2d sin θ, and their strengths from the structure factor F = Σ f·exp(−2π² g·U·g)·exp(2πi g·r), summed over the atoms. Here g is the reciprocal vector of length 1/d, r an atom's place, U its tensor of mean square displacements, and f its scattering strength. For X-rays f starts at the atomic number and falls with sin θ/λ, and for neutrons it's a fixed length, which doesn't grow with the atomic number. Both come from standard tables for neutral, natural atoms. The wavelength is set to λ = 1.5406 Å (copper Kα₁) throughout.

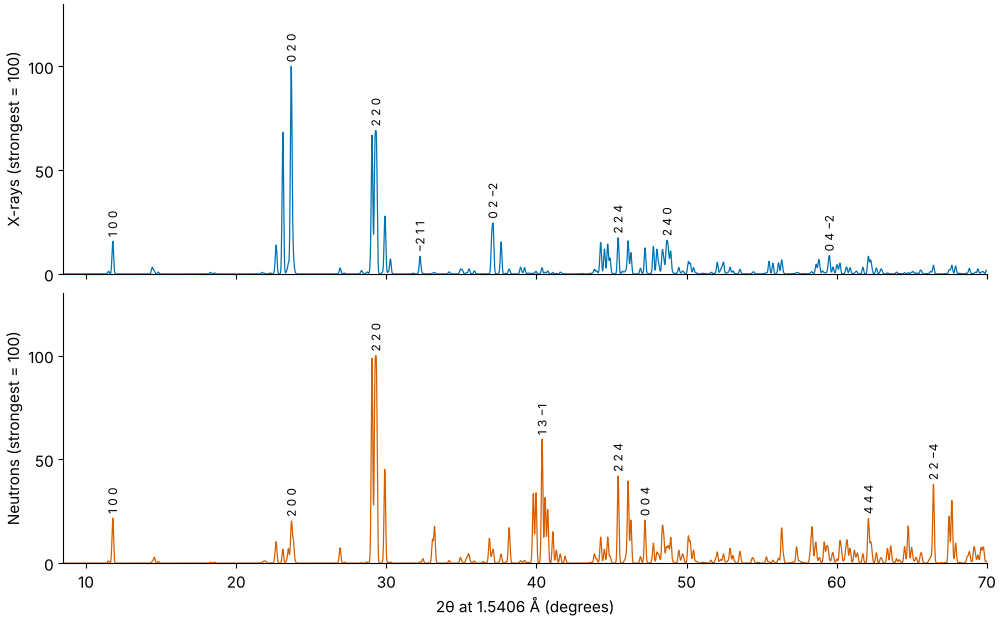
The calculated powder pattern of S11, for X-rays (top) and neutrons (bottom). Lines are given a full width of 0.12°, and some strong peaks are labelled, in the conventional cell of S11, by the reflection that adds the most at their top.

## Polymorph S11

DFT's static cell, in P1, has a = 8.079, b = 8.090 and c = 8.269 Å, with α = 72.2°, β = 72.6° and γ = 72.1°. The thermal strain comes from the learned potential's phonons in twelve strained cells. To first order it is the elastic compliance times Σ E·γ/V, where E is a mode's energy with its zero-point part, γ its Grüneisen tensor and V the volume. At 300 K that gives 0.15%, 0.41% and 0.20% along a, b and c. The cell then has a = 8.091, b = 8.123 and c = 8.285 Å, with α = 72.3°, β = 72.7° and γ = 72.2°, which is 0.9% larger in volume. The fractional coordinates are left as DFT's.

### Thermal motion

An atom of mass m has U = Σ E·e·e*/(m·ω²), averaged over the mesh's wave vectors and summed over the branches, where E is a mode's energy with its zero-point part and e the atom's part of its eigenvector. These come from the learned potential's harmonic phonons, on a mesh of 8×8×8. A finite mesh misses a little of the longest waves' motion. At 300 K the distinct sites have the following, in Å², with B = 8π²U for the mean.

| Element and Wyckoff letter | x | y | z | Least U | Middle | Greatest | Mean U | B |
| --- | --- | --- | --- | --- | --- | --- | --- | --- |
| B a | 0.2721 | 0.7830 | 0.2870 | 0.0061 | 0.0078 | 0.0099 | 0.0079 | 0.63 |
| B a | 0.2782 | 0.3058 | 0.2967 | 0.0059 | 0.0066 | 0.0108 | 0.0078 | 0.62 |
| B a | 0.8186 | 0.8041 | 0.2971 | 0.0066 | 0.0079 | 0.0106 | 0.0084 | 0.66 |
| B a | 0.8135 | 0.3071 | 0.2943 | 0.0063 | 0.0068 | 0.0085 | 0.0072 | 0.57 |
| B a | 0.8197 | 0.8073 | 0.7884 | 0.0059 | 0.0070 | 0.0083 | 0.0071 | 0.56 |
| B a | 0.2707 | 0.7873 | 0.7841 | 0.0057 | 0.0083 | 0.0117 | 0.0086 | 0.68 |
| B a | 0.2907 | 0.3112 | 0.7826 | 0.0065 | 0.0081 | 0.0096 | 0.0081 | 0.64 |
| B a | 0.8049 | 0.3050 | 0.7916 | 0.0061 | 0.0082 | 0.0089 | 0.0078 | 0.61 |
| O a | 0.3054 | 0.6359 | 0.9033 | 0.0057 | 0.0108 | 0.0188 | 0.0118 | 0.93 |
| O a | 0.7361 | 0.1768 | 0.9245 | 0.0065 | 0.0148 | 0.0262 | 0.0158 | 1.25 |
| O a | 0.6575 | 0.7911 | 0.9056 | 0.0060 | 0.0075 | 0.0194 | 0.0109 | 0.86 |
| O a | 0.1348 | 0.3122 | 0.9001 | 0.0070 | 0.0106 | 0.0265 | 0.0147 | 1.16 |
| O a | 0.2734 | 0.8824 | 0.1174 | 0.0061 | 0.0086 | 0.0305 | 0.0151 | 1.19 |
| O a | 0.9400 | 0.7824 | 0.1400 | 0.0060 | 0.0080 | 0.0125 | 0.0088 | 0.70 |
| O a | 0.9747 | 0.2065 | 0.3157 | 0.0059 | 0.0104 | 0.0187 | 0.0117 | 0.92 |
| O a | 0.7251 | 0.9788 | 0.3013 | 0.0065 | 0.0095 | 0.0218 | 0.0126 | 0.99 |
| O a | 0.1609 | 0.4624 | 0.3202 | 0.0054 | 0.0080 | 0.0145 | 0.0093 | 0.74 |
| O a | 0.3490 | 0.3022 | 0.1194 | 0.0058 | 0.0079 | 0.0208 | 0.0115 | 0.91 |
| O a | 0.4417 | 0.6827 | 0.3117 | 0.0069 | 0.0078 | 0.0167 | 0.0105 | 0.83 |
| O a | 0.8069 | 0.4576 | 0.1525 | 0.0059 | 0.0074 | 0.0151 | 0.0095 | 0.75 |
| O a | 0.3162 | 0.1550 | 0.4219 | 0.0059 | 0.0097 | 0.0161 | 0.0105 | 0.83 |
| O a | 0.7949 | 0.6696 | 0.4386 | 0.0069 | 0.0108 | 0.0193 | 0.0123 | 0.97 |
| O a | 0.1219 | 0.7948 | 0.4152 | 0.0060 | 0.0087 | 0.0109 | 0.0086 | 0.68 |
| O a | 0.6482 | 0.2824 | 0.4009 | 0.0065 | 0.0081 | 0.0175 | 0.0107 | 0.84 |
| O a | 0.4517 | 0.1967 | 0.8073 | 0.0066 | 0.0079 | 0.0268 | 0.0138 | 1.09 |
| O a | 0.7529 | 0.4820 | 0.8048 | 0.0057 | 0.0115 | 0.0155 | 0.0109 | 0.86 |
| O a | 0.2933 | 0.4371 | 0.6228 | 0.0063 | 0.0099 | 0.0129 | 0.0097 | 0.77 |
| O a | 0.3415 | 0.7977 | 0.6075 | 0.0065 | 0.0076 | 0.0161 | 0.0101 | 0.80 |
| O a | 0.9757 | 0.6856 | 0.8013 | 0.0063 | 0.0087 | 0.0138 | 0.0096 | 0.76 |
| O a | 0.9384 | 0.2719 | 0.6525 | 0.0055 | 0.0082 | 0.0144 | 0.0093 | 0.74 |
| O a | 0.1563 | 0.9497 | 0.8124 | 0.0058 | 0.0075 | 0.0179 | 0.0104 | 0.82 |
| O a | 0.8155 | 0.9545 | 0.6470 | 0.0064 | 0.0072 | 0.0139 | 0.0092 | 0.72 |
| Sb a | 0.5170 | 0.0796 | 0.0401 | 0.0060 | 0.0061 | 0.0078 | 0.0066 | 0.52 |
| Sb a | 0.5934 | 0.5563 | 0.0296 | 0.0056 | 0.0069 | 0.0074 | 0.0066 | 0.52 |
| Sb a | 0.0391 | 0.0182 | 0.0459 | 0.0060 | 0.0068 | 0.0104 | 0.0077 | 0.61 |
| Sb a | 0.5850 | 0.0461 | 0.5296 | 0.0053 | 0.0069 | 0.0087 | 0.0070 | 0.55 |
| Sb a | 0.5023 | 0.5630 | 0.5436 | 0.0066 | 0.0075 | 0.0086 | 0.0076 | 0.60 |
| Lu a | 0.0829 | 0.5136 | 0.0587 | 0.0053 | 0.0064 | 0.0092 | 0.0070 | 0.55 |
| Lu a | 0.0816 | 0.0294 | 0.5414 | 0.0050 | 0.0053 | 0.0064 | 0.0056 | 0.44 |
| Lu a | 0.0135 | 0.5420 | 0.5767 | 0.0052 | 0.0061 | 0.0087 | 0.0066 | 0.52 |

| T (K) | Mean U of B | Mean U of O | Mean U of Sb | Mean U of Lu |
| --- | --- | --- | --- | --- |
| 0 | 0.0029 | 0.0036 | 0.0013 | 0.0010 |
| 100 | 0.0040 | 0.0051 | 0.0026 | 0.0023 |
| 200 | 0.0058 | 0.0080 | 0.0048 | 0.0043 |
| 300 | 0.0078 | 0.0111 | 0.0071 | 0.0064 |
| 400 | 0.0100 | 0.0144 | 0.0094 | 0.0085 |
| 600 | 0.0143 | 0.0212 | 0.0141 | 0.0127 |
| 900 | 0.0210 | 0.0314 | 0.0211 | 0.0190 |

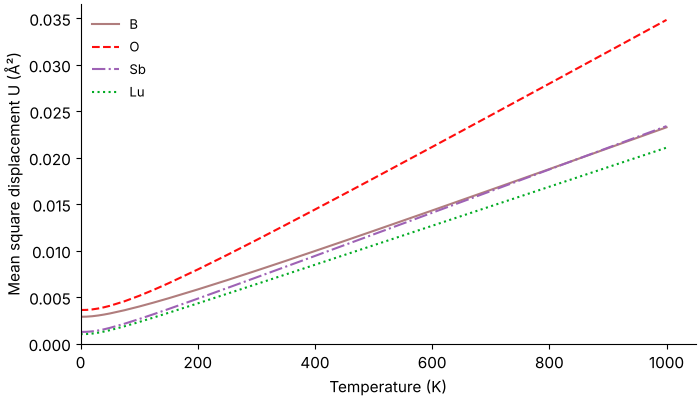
The harmonic mean square displacement along one direction in S11, averaged over directions and over each element's atoms. What remains at 0 K is zero-point motion.

### The strongest X-ray line, worked through

For 0 0 2, d = 3.8454 Å, so 2θ = 23.11° and sin θ/λ = 0.1300 per Å. Each element's sum is over its atoms in the calculated cell of 40, and holds their phases and thermal factors.

| Element | f (electrons) | Sum, real part | Imaginary part |
| --- | --- | --- | --- |
| B | 3.60 | −6.921 | −3.832 |
| O | 6.80 | −2.875 | −4.515 |
| Sb | 45.34 | 4.393 | 2.258 |
| Lu | 64.79 | 2.159 | 1.973 |

Adding f times each sum gives |F| = 348.2 electrons. The line's strength is |F|² times the number of equivalent reflections, 2, times the Lorentz and polarisation factor (1 + cos²2θ)/(sin²θ·cos θ) = 47.0. Neutrons have the same form without the factor 1 + cos²2θ.

### Lines

From 2θ = 3.1° to 70°, 192 distinct reflections reach 1% of the strongest for X-rays or for neutrons. These are the 150 strongest. Reflections that overlap are listed apart.

| h k l | d (Å) | 2θ (°) | Equivalents | X-ray F (electrons) | X-ray strength (strongest = 100) | Neutron F (fm) | Neutron strength (strongest = 100) |
| --- | --- | --- | --- | --- | --- | --- | --- |
| 0 1 0 | 7.5185 | 11.76 | 2 | 26.1 | 2.3 | 6.8 | 2.1 |
| 1 0 0 | 7.5039 | 11.78 | 2 | 80.1 | 21.1 | 21.2 | 20.2 |
| 0 1 1 | 6.1426 | 14.41 | 2 | 45.5 | 4.5 | 5.2 | 0.8 |
| 1 1 0 | 6.0814 | 14.55 | 2 | 25.1 | 1.3 | 9.3 | 2.5 |
| 1 2 1 | 3.9342 | 22.58 | 2 | 53.0 | 2.4 | 13.5 | 2.3 |
| 2 1 1 | 3.9194 | 22.67 | 2 | 152.1 | 19.9 | 28.2 | 9.9 |
| 0 0 2 | 3.8454 | 23.11 | 2 | 348.2 | 100.0 | 23.8 | 6.8 |
| 1 0 2 | 3.7860 | 23.48 | 2 | 95.2 | 7.2 | 24.5 | 7.0 |
| 0 2 0 | 3.7592 | 23.65 | 2 | 335.8 | 88.6 | 26.4 | 8.0 |
| 2 0 0 | 3.7520 | 23.69 | 2 | 305.9 | 73.2 | 34.9 | 14.0 |
| 1 2 0 | 3.7346 | 23.81 | 2 | 111.7 | 9.7 | 28.3 | 9.1 |
| 1 2 2 | 3.3090 | 26.92 | 2 | 83.8 | 4.2 | 28.9 | 7.5 |
| 1 −2 0 | 3.0810 | 28.96 | 2 | 101.9 | 5.3 | 12.4 | 1.2 |
| 0 2 2 | 3.0713 | 29.05 | 2 | 435.9 | 96.7 | 113.4 | 100.0 |
| 2 0 2 | 3.0511 | 29.25 | 2 | 407.9 | 83.4 | 104.4 | 83.6 |
| 2 2 0 | 3.0407 | 29.35 | 2 | 409.6 | 83.5 | 105.1 | 84.2 |
| 2 2 2 | 2.9859 | 29.90 | 2 | 265.0 | 33.6 | 78.7 | 45.6 |
| 2 1 −1 | 2.9811 | 29.95 | 2 | 144.2 | 9.9 | 8.0 | 0.5 |
| 2 −1 1 | 2.9498 | 30.28 | 2 | 150.9 | 10.6 | 9.0 | 0.6 |
| −2 1 1 | 2.7737 | 32.25 | 2 | 174.4 | 12.4 | 9.3 | 0.6 |
| 1 1 3 | 2.7578 | 32.44 | 2 | 31.6 | 0.4 | 18.6 | 2.2 |
| 1 3 1 | 2.7061 | 33.08 | 2 | 38.9 | 0.6 | 43.1 | 11.3 |
| 3 1 1 | 2.6951 | 33.21 | 2 | 53.6 | 1.1 | 54.2 | 17.8 |
| 0 3 1 | 2.5663 | 34.93 | 2 | 84.2 | 2.4 | 19.9 | 2.2 |
| 2 1 3 | 2.5572 | 35.06 | 2 | 87.6 | 2.6 | 8.2 | 0.4 |
| 1 3 2 | 2.5385 | 35.33 | 2 | 49.4 | 0.8 | 21.0 | 2.4 |
| −1 2 2 | 2.5301 | 35.45 | 2 | 43.0 | 0.6 | 24.6 | 3.3 |
| 2 3 1 | 2.5255 | 35.52 | 2 | 88.0 | 2.6 | 14.7 | 1.2 |
| 3 0 0 | 2.5013 | 35.87 | 2 | 80.3 | 2.1 | 13.7 | 1.0 |
| 3 2 2 | 2.4360 | 36.87 | 2 | 21.5 | 0.1 | 49.1 | 12.0 |
| 2 0 −2 | 2.4260 | 37.03 | 2 | 283.8 | 24.2 | 24.7 | 3.0 |
| 0 2 −2 | 2.4199 | 37.12 | 2 | 319.7 | 30.6 | 35.7 | 6.3 |
| 2 −2 0 | 2.3874 | 37.65 | 2 | 278.7 | 22.5 | 30.2 | 4.4 |
| 3 2 0 | 2.3562 | 38.16 | 2 | 86.2 | 2.1 | 50.0 | 11.7 |
| 3 0 2 | 2.3531 | 38.22 | 2 | 77.4 | 1.7 | 40.7 | 7.7 |
| 1 2 −2 | 2.3105 | 38.95 | 2 | 122.3 | 4.0 | 15.6 | 1.1 |
| 1 −2 2 | 2.2958 | 39.21 | 2 | 131.0 | 4.5 | 17.4 | 1.4 |
| −1 1 3 | 2.2636 | 39.79 | 2 | 46.8 | 0.6 | 88.5 | 34.1 |
| 1 −1 3 | 2.2538 | 39.97 | 2 | 84.9 | 1.8 | 89.3 | 34.4 |
| 3 1 −1 | 2.2320 | 40.38 | 2 | 114.8 | 3.3 | 82.3 | 28.7 |
| 1 3 −1 | 2.2319 | 40.38 | 2 | 53.7 | 0.7 | 87.0 | 32.1 |
| −1 3 1 | 2.2214 | 40.58 | 2 | 67.9 | 1.1 | 87.1 | 31.8 |
| 3 −1 1 | 2.2123 | 40.75 | 2 | 94.3 | 2.2 | 79.3 | 26.2 |
| 1 3 3 | 2.1946 | 41.10 | 2 | 68.0 | 1.1 | 61.3 | 15.4 |
| 3 1 3 | 2.1828 | 41.33 | 2 | 35.7 | 0.3 | 39.6 | 6.4 |
| 3 3 1 | 2.1691 | 41.60 | 2 | 64.2 | 1.0 | 26.9 | 2.9 |
| 3 3 2 | 2.1539 | 41.91 | 2 | 21.4 | 0.1 | 29.3 | 3.4 |
| 2 −1 3 | 2.0623 | 43.87 | 2 | 122.6 | 3.1 | 34.7 | 4.4 |
| 2 2 −2 | 2.0438 | 44.28 | 2 | 328.0 | 21.7 | 59.0 | 12.5 |
| −2 2 2 | 2.0331 | 44.53 | 2 | 294.4 | 17.3 | 41.0 | 6.0 |
| 2 −2 2 | 2.0236 | 44.75 | 2 | 320.5 | 20.3 | 59.6 | 12.6 |
| 4 1 1 | 2.0172 | 44.90 | 2 | 232.2 | 10.5 | 28.6 | 2.9 |
| 2 2 4 | 1.9943 | 45.44 | 2 | 366.3 | 25.5 | 111.5 | 42.7 |
| 1 0 4 | 1.9725 | 45.97 | 2 | 111.8 | 2.3 | 28.2 | 2.7 |
| 2 4 2 | 1.9671 | 46.11 | 2 | 355.9 | 23.3 | 109.4 | 40.1 |
| 4 2 2 | 1.9597 | 46.29 | 2 | 287.1 | 15.1 | 79.5 | 21.0 |
| 1 4 0 | 1.9347 | 46.93 | 2 | 144.8 | 3.7 | 29.9 | 2.9 |
| 0 0 4 | 1.9227 | 47.24 | 2 | 322.2 | 18.1 | 80.2 | 20.7 |
| 0 2 4 | 1.9017 | 47.79 | 2 | 337.4 | 19.3 | 55.5 | 9.7 |
| 2 0 4 | 1.8930 | 48.02 | 2 | 317.0 | 16.9 | 40.3 | 5.1 |
| −2 1 3 | 1.8888 | 48.14 | 2 | 191.5 | 6.1 | 33.3 | 3.4 |
| 0 4 0 | 1.8796 | 48.39 | 2 | 301.4 | 15.0 | 71.1 | 15.6 |
| 4 0 0 | 1.8760 | 48.49 | 2 | 229.0 | 8.6 | 61.1 | 11.5 |
| 0 4 2 | 1.8701 | 48.65 | 2 | 309.8 | 15.7 | 47.1 | 6.8 |
| 2 4 0 | 1.8673 | 48.73 | 2 | 302.7 | 14.9 | 31.9 | 3.1 |
| 4 2 0 | 1.8646 | 48.80 | 2 | 258.5 | 10.8 | 48.4 | 7.1 |
| −2 3 1 | 1.8603 | 48.92 | 2 | 189.9 | 5.8 | 27.8 | 2.3 |
| 4 0 2 | 1.8592 | 48.95 | 2 | 258.1 | 10.7 | 58.7 | 10.5 |
| 2 1 −3 | 1.8405 | 49.48 | 2 | 166.3 | 4.3 | 45.6 | 6.2 |
| 3 4 2 | 1.8320 | 49.73 | 2 | 94.1 | 1.4 | 32.8 | 3.2 |
| 4 1 3 | 1.8186 | 50.12 | 2 | 231.6 | 8.2 | 64.8 | 12.2 |
| 4 3 1 | 1.8142 | 50.25 | 2 | 216.5 | 7.1 | 57.6 | 9.6 |
| 2 −3 1 | 1.8069 | 50.47 | 2 | 173.4 | 4.5 | 46.8 | 6.3 |
| 4 1 −1 | 1.7556 | 52.05 | 2 | 235.9 | 7.8 | 42.2 | 4.9 |
| 4 3 3 | 1.7460 | 52.36 | 2 | 165.4 | 3.8 | 14.9 | 0.6 |
| 4 −1 1 | 1.7428 | 52.46 | 2 | 235.4 | 7.6 | 39.9 | 4.3 |
| 3 −2 2 | 1.7298 | 52.89 | 2 | 120.1 | 1.9 | 35.6 | 3.4 |
| 1 −4 0 | 1.7292 | 52.91 | 2 | 146.0 | 2.9 | 38.8 | 4.0 |
| 3 0 4 | 1.7236 | 53.09 | 2 | 124.5 | 2.1 | 37.3 | 3.7 |
| 3 4 0 | 1.7101 | 53.54 | 2 | 138.0 | 2.5 | 40.7 | 4.3 |
| −3 2 2 | 1.6594 | 55.32 | 2 | 83.7 | 0.9 | 35.4 | 3.1 |
| 2 4 4 | 1.6545 | 55.50 | 2 | 271.9 | 8.9 | 16.6 | 0.7 |
| 4 2 4 | 1.6475 | 55.75 | 2 | 250.5 | 7.5 | 24.5 | 1.5 |
| 4 4 2 | 1.6373 | 56.13 | 2 | 258.3 | 7.9 | 31.6 | 2.4 |
| −4 1 1 | 1.6318 | 56.33 | 2 | 280.6 | 9.2 | 83.1 | 16.6 |
| 1 4 4 | 1.6288 | 56.45 | 2 | 78.7 | 0.7 | 36.8 | 3.2 |
| 5 2 2 | 1.6059 | 57.33 | 2 | 95.5 | 1.0 | 58.2 | 7.9 |
| 3 1 −3 | 1.5831 | 58.23 | 2 | 37.7 | 0.2 | 42.9 | 4.2 |
| 1 3 −3 | 1.5808 | 58.32 | 2 | 79.6 | 0.7 | 64.6 | 9.5 |
| −3 1 3 | 1.5793 | 58.38 | 2 | 80.3 | 0.7 | 70.3 | 11.3 |
| 2 3 5 | 1.5754 | 58.55 | 2 | 56.3 | 0.3 | 37.4 | 3.2 |
| 1 −3 3 | 1.5737 | 58.61 | 2 | 57.3 | 0.4 | 59.1 | 7.9 |
| 2 0 −4 | 1.5732 | 58.63 | 2 | 242.5 | 6.3 | 19.2 | 0.8 |
| 0 2 −4 | 1.5694 | 58.79 | 2 | 263.0 | 7.3 | 15.2 | 0.5 |
| −2 3 3 | 1.5677 | 58.86 | 2 | 194.9 | 4.0 | 29.9 | 2.0 |
| 1 −2 4 | 1.5630 | 59.06 | 2 | 142.6 | 2.1 | 13.2 | 0.4 |
| −3 3 1 | 1.5602 | 59.17 | 2 | 81.5 | 0.7 | 67.6 | 10.2 |
| 3 −3 1 | 1.5570 | 59.30 | 2 | 39.1 | 0.2 | 40.6 | 3.7 |
| 2 5 3 | 1.5559 | 59.35 | 2 | 22.2 | 0.1 | 39.9 | 3.5 |
| 1 3 5 | 1.5543 | 59.42 | 2 | 58.7 | 0.4 | 46.6 | 4.8 |
| 4 0 −2 | 1.5537 | 59.44 | 2 | 181.8 | 3.4 | 19.6 | 0.8 |
| 4 3 −1 | 1.5526 | 59.49 | 2 | 176.5 | 3.2 | 9.6 | 0.2 |
| 1 4 −2 | 1.5520 | 59.51 | 2 | 151.0 | 2.4 | 9.1 | 0.2 |
| 0 4 −2 | 1.5515 | 59.54 | 2 | 247.2 | 6.3 | 14.6 | 0.5 |
| 5 3 2 | 1.5467 | 59.74 | 2 | 57.4 | 0.3 | 33.1 | 2.4 |
| 4 −1 3 | 1.5464 | 59.75 | 2 | 191.0 | 3.7 | 19.2 | 0.8 |
| 2 −4 0 | 1.5405 | 60.00 | 2 | 217.3 | 4.8 | 26.9 | 1.6 |
| 4 −2 0 | 1.5390 | 60.07 | 2 | 158.9 | 2.6 | 4.5 | 0.0 |
| 0 4 4 | 1.5356 | 60.21 | 2 | 271.2 | 7.4 | 66.2 | 9.5 |
| 1 5 3 | 1.5334 | 60.31 | 2 | 20.0 | 0.0 | 52.0 | 5.9 |
| 3 5 1 | 1.5269 | 60.60 | 2 | 78.4 | 0.6 | 42.2 | 3.8 |
| 4 0 4 | 1.5255 | 60.65 | 2 | 208.6 | 4.3 | 47.8 | 4.9 |
| 5 1 3 | 1.5244 | 60.70 | 2 | 4.9 | 0.0 | 43.8 | 4.1 |
| 5 3 1 | 1.5239 | 60.73 | 2 | 30.0 | 0.1 | 38.9 | 3.3 |
| 4 4 0 | 1.5204 | 60.88 | 2 | 203.1 | 4.0 | 56.6 | 6.8 |
| 3 5 3 | 1.5138 | 61.18 | 2 | 67.1 | 0.4 | 53.6 | 6.1 |
| 5 3 3 | 1.5090 | 61.39 | 2 | 48.0 | 0.2 | 44.5 | 4.2 |
| −2 2 4 | 1.5013 | 61.74 | 2 | 215.0 | 4.4 | 45.6 | 4.4 |
| 2 −2 4 | 1.4937 | 62.09 | 2 | 245.2 | 5.6 | 61.3 | 7.8 |
| 4 4 4 | 1.4929 | 62.12 | 2 | 276.5 | 7.2 | 85.0 | 15.0 |
| 4 2 −2 | 1.4905 | 62.23 | 2 | 178.9 | 3.0 | 29.8 | 1.8 |
| 2 4 −2 | 1.4900 | 62.26 | 2 | 240.4 | 5.4 | 55.3 | 6.3 |
| 1 −4 2 | 1.4887 | 62.32 | 2 | 167.3 | 2.6 | 39.3 | 3.2 |
| 2 3 −3 | 1.4880 | 62.35 | 2 | 110.5 | 1.1 | 33.8 | 2.4 |
| −2 4 2 | 1.4817 | 62.65 | 2 | 198.7 | 3.6 | 45.6 | 4.3 |
| 4 −2 2 | 1.4749 | 62.97 | 2 | 166.1 | 2.5 | 27.5 | 1.5 |
| −1 1 5 | 1.4663 | 63.38 | 2 | 85.5 | 0.7 | 59.6 | 7.2 |
| 1 −1 5 | 1.4619 | 63.60 | 2 | 34.8 | 0.1 | 64.6 | 8.4 |
| 5 2 4 | 1.4431 | 64.52 | 2 | 91.3 | 0.7 | 63.3 | 7.9 |
| 1 5 −1 | 1.4387 | 64.75 | 2 | 52.8 | 0.2 | 67.1 | 8.8 |
| 5 4 2 | 1.4380 | 64.78 | 2 | 83.2 | 0.6 | 64.3 | 8.1 |
| 5 1 −1 | 1.4379 | 64.78 | 2 | 37.0 | 0.1 | 33.2 | 2.1 |
| −1 5 1 | 1.4340 | 64.98 | 2 | 71.8 | 0.4 | 59.5 | 6.9 |
| 4 1 5 | 1.4225 | 65.57 | 2 | 157.3 | 2.1 | 38.1 | 2.8 |
| 4 5 3 | 1.4210 | 65.65 | 2 | 118.0 | 1.2 | 39.9 | 3.0 |
| 2 2 −4 | 1.4059 | 66.44 | 2 | 273.9 | 6.1 | 141.9 | 37.9 |
| −4 2 2 | 1.3868 | 67.48 | 2 | 180.3 | 2.6 | 110.9 | 22.7 |
| 2 −4 2 | 1.3834 | 67.67 | 2 | 240.7 | 4.5 | 127.7 | 30.0 |
| 2 2 6 | 1.3789 | 67.92 | 2 | 266.2 | 5.5 | 72.6 | 9.6 |
| 1 2 6 | 1.3655 | 68.68 | 2 | 73.8 | 0.4 | 36.0 | 2.3 |
| 4 1 −3 | 1.3629 | 68.83 | 2 | 193.3 | 2.8 | 35.8 | 2.3 |
| 3 3 −3 | 1.3625 | 68.85 | 2 | 95.4 | 0.7 | 37.9 | 2.6 |
| −1 3 5 | 1.3577 | 69.13 | 2 | 22.7 | 0.0 | 61.0 | 6.6 |
| 5 4 4 | 1.3563 | 69.21 | 2 | 75.1 | 0.4 | 39.2 | 2.7 |
| 2 6 2 | 1.3531 | 69.40 | 2 | 221.5 | 3.6 | 47.0 | 3.9 |
| 3 −1 5 | 1.3500 | 69.59 | 2 | 46.3 | 0.2 | 45.5 | 3.7 |
| 3 −3 3 | 1.3491 | 69.64 | 2 | 92.2 | 0.6 | 48.6 | 4.2 |
| 3 2 6 | 1.3471 | 69.75 | 2 | 52.3 | 0.2 | 35.8 | 2.3 |
| −5 1 1 | 1.3465 | 69.79 | 2 | 10.9 | 0.0 | 43.5 | 3.3 |
| 4 −3 1 | 1.3432 | 69.98 | 2 | 191.1 | 2.7 | 23.6 | 1.0 |

## Limits

Texture, absorption, anomalous scattering and diffuse scattering are left out. Neutrons are strongly absorbed by natural B, and that absorption is left out. No separate long-range electric term is added to the phonons, so the splitting of longitudinal from transverse optical modes is missing at Γ and rough near it.
